# Growing a film: the amorphous limit and substrates: KAsPo3, polymorph S1

The nominal charges in KAsPo3 are K +1, As +5 and Po -2.

Five copies of S1, of 120 atoms each, were melted in the learned potential at 2000 K, which is superheated and no melting point, and held there for 4 ps. Each liquid was relaxed as it stood, and also cooled from 1500 to 400 K at 68.8 K/ps and then relaxed.

To melt it, the crystal was expanded and heated in steps. The slowest element's mean square displacement in each step, as the median of the five, and then in each held liquid over its second half:
```
1200 K  1.24 Å²
1600 K  3.53 Å²
2000 K  6.68 Å²
in the liquids: 12.2 10.3 13.3 12.5 12.0 Å²
```

Energies in meV/atom at 0 K. Strongest Bragg peak (S1 has 0.92; above 0.5 not counted as a glass). Share of the nominal anions bonded to another one.
```
melt  quench   E - E(S1)  V/V(S1)  Bragg peak  paired anions
   1  at once      +88.2     1.01        0.20           0.97
   2  at once      +98.9     1.04        0.12           0.99
   3  at once      +77.7     1.01        0.15           0.96
   4  at once      +94.2     1.01        0.14           0.96
   5  at once      +77.0     1.03        0.13           0.97
   1  cooled       +71.5     1.03        0.18           0.94
   2  cooled       +78.2     1.03        0.12           0.94
   3  cooled       +84.2     1.08        0.16           0.94
   4  cooled       +84.5     1.05        0.17           0.96
   5  cooled       +70.5     1.03        0.12           0.92
at once: 5 glasses, lowest +77.0, mean +87.2, standard deviation 9.8
cooled: 5 glasses, lowest +70.5, mean +77.8, standard deviation 6.7
```

The samples are small and were cooled in picoseconds, so a real amorphous film would lie lower, and the limit is an upper bound. The standard deviation is between melts, and leaves out the error of the potential. Only lattices were compared, with nothing calculated of the interface or of reactions at it. Matches in large cells often arise by chance.

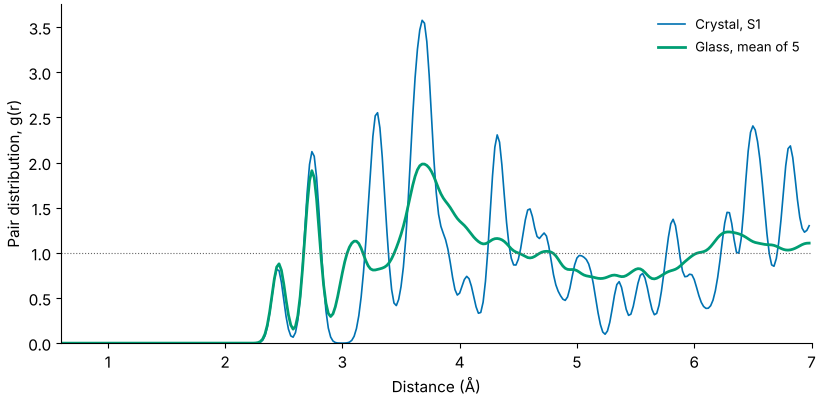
The pair distribution of all atoms in S1 and in the cooled glasses, broadened by 0.05 Å.

Each close polymorph's matches follow. Planes are indexed in the conventional cell on the first line, and a positive strain stretches the film.

```
S1: P-1, a b c 6.460 6.649 9.534, angles 70.9 78.3 75.8, from DFT
substrate  face        film plane  cells, film:substrate  area (Å²)  film's strains (%)
MgF2       (1 1 0)     (1 0 0)                       2:6      118.1  +1.25 -2.63
Al2O3      (0 0 0 1)   (0 1 0)                       2:6      117.2  -0.01 -2.82
substrates that match: 2 of 29
```

```
S37: P1, a b c 6.276 7.844 8.643, angles 106.3 94.7 108.1, from DFT
substrate  face        film plane  cells, film:substrate  area (Å²)  film's strains (%)
LiF        (0 0 1)     (0 0 1)                       1:6       47.5  +1.41 +0.02
KCl        (0 0 1)     (0 1 -1)                      1:3       58.2  -0.47 -0.76
BaF2       (0 0 1)     (0 1 -1)                      1:3       57.0  -1.50 -1.79
Au         (1 1 1)     (1 0 -1)                     1:10       72.9  +2.51 -2.20
NaCl       (0 0 1)     (0 0 1)                       2:6       92.4  +0.09 -1.28
KTaO3      (0 0 1)     (0 0 1)                       2:6       95.1  +1.53 +0.14
substrates that match: 11 of 29, the first 6 shown
```

```
S111: P-1, a b c 6.308 6.853 9.636, angles 85.1 77.8 64.1, from DFT
substrate  face        film plane  cells, film:substrate  area (Å²)  film's strains (%)
Cu         (1 1 1)     (1 0 1)                      1:12       65.9  -2.60 -2.86
KCl        (0 0 1)     (0 0 1)                       2:4       77.6  +1.65 -1.77
LiF        (0 0 1)     (0 0 1)                      2:10       79.1  +2.60 -0.86
BaF2       (0 0 1)     (0 0 1)                       2:4       76.0  +0.60 -2.79
Al2O3      (0 0 0 1)   (0 1 0)                       2:6      117.2  +0.59 -1.94
AlN        (0 0 0 1)   (0 1 0)                      2:14      116.6  +0.96 -2.79
substrates that match: 7 of 29, the first 6 shown
```

```
S8: P1, a b c 11.897 13.423 15.852, angles 65.8 86.7 78.8, from DFT
substrates that match: 0 of 29
```

```
S6: P1, a b c 6.715 11.943 28.773, angles 87.6 88.7 79.0, from DFT
substrate  face        film plane  cells, film:substrate  area (Å²)  film's strains (%)
MgO        (0 0 1)     (0 0 1)                       1:9       78.9  +2.42 -2.18
substrates that match: 1 of 29
```

```
S7: P-1, a b c 6.450 7.064 9.661, angles 103.3 99.1 114.0, from DFT
substrate  face        film plane  cells, film:substrate  area (Å²)  film's strains (%)
Pt         (1 1 1)     (1 -1 0)                     1:10       66.8  +2.07 -1.56
substrates that match: 1 of 29
```

```
S4: P1, a b c 6.548 9.540 17.942, angles 96.3 91.1 95.1, from DFT
substrate  face        film plane  cells, film:substrate  area (Å²)  film's strains (%)
MgF2       (1 1 0)     (0 1 0)                       1:6      118.1  +1.73 -1.14
TiO2       (1 1 0)     (0 1 0)                       1:6      114.8  -0.18 -2.13
substrates that match: 2 of 29
```

```
S9: P1, a b c 6.578 9.575 18.148, angles 82.2 86.2 81.8, from DFT
substrate  face        film plane  cells, film:substrate  area (Å²)  film's strains (%)
MgO        (0 0 1)     (0 0 1)                       1:7       61.3  +0.65 -2.24
substrates that match: 1 of 29
```

```
S227: P1, a b c 8.490 8.623 10.976, angles 90.2 94.1 104.3, from DFT
substrate  face        film plane  cells, film:substrate  area (Å²)  film's strains (%)
LiF        (0 0 1)     (1 0 0)                      1:12       94.9  +2.49 -2.17
ZnO        (0 0 0 1)   (0 1 -1)                     1:13      117.5  +1.24 +0.38
MgO        (1 1 1)     (1 -1 0)                     1:15      113.8  +2.01 -2.98
substrates that match: 3 of 29
```

```
S10: P1, a b c 6.558 12.908 13.333, angles 94.6 94.2 98.6, from DFT
substrate  face        film plane  cells, film:substrate  area (Å²)  film's strains (%)
GaP        (1 1 0)     (0 0 1)                       1:4       83.7  +1.89 -1.88
Si         (1 1 0)     (0 0 1)                       1:4       83.5  +1.81 -1.97
CaF2       (1 1 0)     (0 0 1)                       1:4       82.9  +1.40 -2.36
Cu         (1 1 1)     (0 1 -1)                     1:21      115.3  +1.95 -1.80
substrates that match: 4 of 29
```

```
S51: P1, a b c 6.579 6.865 25.898, angles 92.6 93.0 94.8, from DFT
substrate  face        film plane  cells, film:substrate  area (Å²)  film's strains (%)
ZnO        (0 0 0 1)   (0 0 1)                      2:10       90.4  +2.95 -2.45
substrates that match: 1 of 29
```

```
S55: P1, a b c 7.869 9.338 10.877, angles 87.7 85.8 78.6, from DFT
substrate  face        film plane  cells, film:substrate  area (Å²)  film's strains (%)
MgO        (1 1 1)     (0 1 0)                      1:11       83.5  +0.14 -2.33
Au         (1 1 1)     (0 1 -1)                     1:15      109.3  -0.68 -2.66
AlN        (0 0 0 1)   (1 0 0)                      1:12      100.0  +1.27 -2.74
NdGaO3     (1 0 1)     (1 1 0)                       1:2      119.2  +0.90 -0.89
GaP        (0 0 1)     (1 1 0)                       1:8      118.3  +0.64 -1.38
Si         (0 0 1)     (1 1 0)                       1:8      118.1  +0.56 -1.47
substrates that match: 7 of 29, the first 6 shown
```

Those substrates' conventional cells, in Å, as relaxed in r²SCAN+rVV10:
```
MgF2     P4_2/mnm  4.595 4.595 3.030
Al2O3    R-3c      4.750 4.750 12.962
LiF      Fm-3m     3.977 3.977 3.977
KCl      Fm-3m     6.230 6.230 6.230
BaF2     Fm-3m     6.166 6.166 6.166
Au       Fm-3m     4.103 4.103 4.103
NaCl     Fm-3m     5.551 5.551 5.551
KTaO3    Pm-3m     3.982 3.982 3.982
Cu       Fm-3m     3.561 3.561 3.561
AlN      P6_3mc    3.101 3.101 4.969
MgO      Fm-3m     4.187 4.187 4.187
Pt       Fm-3m     3.929 3.929 3.929
CaF2     Fm-3m     5.413 5.413 5.413
Si       Fd-3m     5.434 5.434 5.434
GaP      F-43m     5.439 5.439 5.439
TiO2     P4_2/mnm  4.583 4.583 2.951
ZnO      P6_3mc    3.231 3.231 5.201
NdGaO3   Pnma      5.504 7.711 5.429
```
